# The orderings of Na5Zn3CuSi3Se3Cl18 on framework F1

The nominal charges in Na5Zn3CuSi3Se3Cl18 are Na +1, Zn +2, Cu +1, Si +4, Se -2 and Cl -1. This lists ways in which its elements can be arranged on one framework, each relaxed, atoms and cell together. These energies come from a learned interatomic potential, not from DFT, and are for static structures at zero pressure.

Framework F1 was taken from state S1. In its cell of 33 atoms, Na and Cu share sites, which gives 6 arrangements. With the shared sites taken as alike it has space group P1, and 1 symmetry operations map the cell on itself. Symmetry leaves 6 distinct ones, and all were relaxed.

The mean cell, in Å and degrees: a 6.902, b 9.623, c 13.559, α 94.7, β 102.4, γ 98.7
Its other atoms, in fractional coordinates:
Zn 0.753 0.221 0.426
Zn 0.999 0.961 0.145
Zn 0.221 0.862 0.669
Si 0.493 0.674 0.842
Si 0.661 0.517 0.297
Si 0.094 0.236 0.964
Se 0.044 0.008 0.975
Se 0.536 0.889 0.796
Se 0.664 0.292 0.257
Cl 0.573 0.605 0.168
Cl 0.417 0.519 0.721
Cl 0.747 0.637 0.934
Cl 0.270 0.651 0.919
Cl 0.376 0.300 0.941
Cl 0.065 0.370 0.083
Cl 0.891 0.287 0.844
Cl 0.771 0.984 0.417
Cl 0.083 0.340 0.495
Cl 0.608 0.263 0.558
Cl 0.099 0.070 0.679
Cl 0.946 0.695 0.661
Cl 0.329 0.855 0.519
Cl 0.118 0.758 0.165
Cl 0.193 0.108 0.285
Cl 0.667 0.960 0.139
Cl 0.927 0.633 0.376
Cl 0.459 0.555 0.384
The shared sites:
1 0.458 0.870 0.276
2 0.449 0.009 0.973
3 0.959 0.427 0.656
4 0.727 0.914 0.607
5 0.222 0.101 0.496
6 0.091 0.351 0.299

Each line gives the elements on the shared sites in that order, the space group before relaxing if it isn't P1, the number of arrangements that symmetry makes the same as this one, the relaxed volume in Å³/atom, and the energy in meV per atom above the lowest state of Na5Zn3CuSi3Se3Cl18 that the search found. 

Na Cu Na Na Na Na, ×1, 25.65, 0.0
Na Na Na Na Cu Na, ×1, 26.08, +20.4
Na Na Na Cu Na Na, ×1, 26.02, +22.8
Na Na Na Na Na Cu, ×1, 26.29, +14.6
Na Na Cu Na Na Na, ×1, 26.30, +21.6
Cu Na Na Na Na Na, ×1, 26.22, +16.7

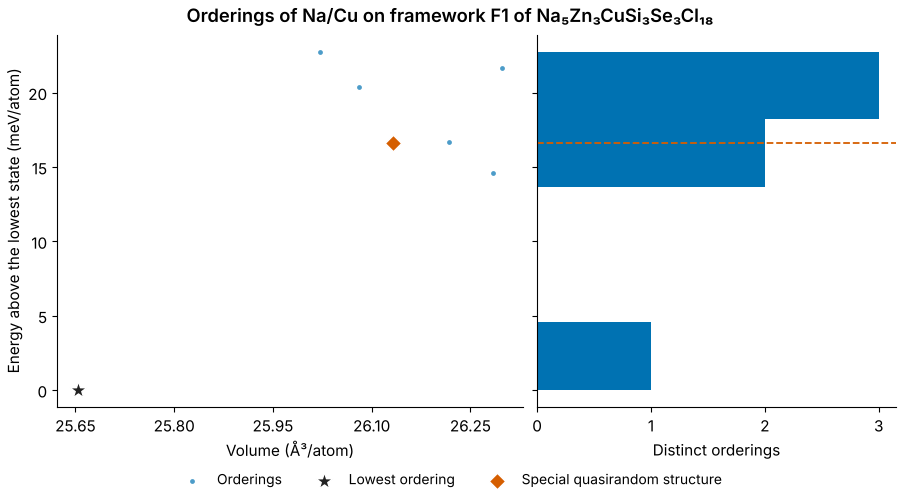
The 6 distinct orderings of Na/Cu in the 33-atom cell of framework F1 lie from 0.0 to +22.8 meV/atom once relaxed. The special quasirandom structure lies at +16.6. The mean over all arrangements is +16.0.
